# Raman spectra of a single crystal: K2NaCa6Ta6Tl2CuO24, polymorph S98

The nominal charges in K2NaCa6Ta6Tl2CuO24 are K +1, Na +1, Ca +2, Ta +5, Tl +1, Cu +1 and O -2.

The modes are from r²SCAN+rVV10, and the response to a field from r²SCAN, in our DFT code.

A single crystal shows a mode's Raman tensor entry by entry. With the laser polarised along i and the analyser along j, a line's area goes as the square of the entry ij, summed over a degenerate mode's partners, times (ν₀ − ν)⁴ (n + 1)/ν, as in a powder. The tensors are those calculated for the Raman spectrum, in the Cartesian axes of the relaxed cell, and are printed in its log.

The largest area is that of the mode at 20 cm⁻¹ (A) in the geometry xy, where the squared entry is 0.2164 Å⁴/amu. With that as 100, at 532 nm and 300 K, the areas are:

| cm⁻¹ | Symmetry | xx | yy | zz | yz | xz | xy |
| --- | --- | --- | --- | --- | --- | --- | --- |
| 19.5 | A | 9.1 | 0.6 | 0.1 | 0.0 | 5.1 | 100.0 |
| 37.0 | A | 3.5 | 7.2 | 0.8 | 0.0 | 10.4 | 27.5 |
| 48.8 | A | 7.7 | 9.4 | 6.5 | 6.6 | 0.1 | 1.0 |
| 54.9 | A | 4.8 | 2.9 | 2.3 | 0.0 | 1.0 | 3.7 |
| 60.8 | A | 0.2 | 2.1 | 0.7 | 2.5 | 0.4 | 0.1 |
| 69.0 | A | 26.5 | 6.9 | 0.9 | 0.1 | 1.2 | 0.5 |
| 78.2 | A | 1.2 | 3.4 | 0.4 | 0.7 | 0.5 | 1.1 |
| 88.0 | A | 7.7 | 0.3 | 1.3 | 1.7 | 0.7 | 0.0 |
| 92.8 | A | 1.5 | 0.4 | 0.9 | 0.0 | 0.3 | 0.0 |
| 94.9 | A | 0.0 | 0.4 | 2.2 | 0.4 | 0.0 | 0.1 |
| 96.7 | A | 4.0 | 3.9 | 1.2 | 0.1 | 0.0 | 0.4 |
| 100.3 | A | 0.3 | 0.3 | 0.1 | 0.3 | 0.1 | 0.0 |
| 104.5 | A | 0.3 | 0.1 | 0.2 | 0.0 | 0.0 | 0.1 |
| 107.6 | A | 1.9 | 0.0 | 0.3 | 0.0 | 1.1 | 1.3 |
| 110.1 | A | 0.0 | 1.0 | 0.0 | 0.1 | 0.1 | 0.6 |
| 115.5 | A | 29.1 | 1.7 | 0.8 | 0.1 | 0.2 | 0.1 |
| 118.0 | A | 34.2 | 2.0 | 0.3 | 0.1 | 0.9 | 2.3 |
| 121.1 | A | 0.4 | 0.4 | 0.1 | 0.3 | 0.3 | 1.6 |
| 124.1 | A | 5.4 | 0.0 | 0.2 | 0.3 | 0.8 | 0.2 |
| 129.8 | A | 5.2 | 2.5 | 0.3 | 0.0 | 0.1 | 0.4 |
| 131.1 | A | 3.0 | 0.1 | 2.1 | 0.0 | 0.6 | 0.0 |
| 138.3 | A | 0.1 | 0.0 | 0.0 | 0.0 | 0.5 | 0.0 |
| 141.2 | A | 3.4 | 0.2 | 0.4 | 0.5 | 0.1 | 0.0 |
| 146.5 | A | 5.7 | 1.4 | 0.4 | 0.0 | 0.3 | 1.0 |
| 151.0 | A | 2.1 | 0.4 | 0.4 | 0.0 | 0.0 | 0.1 |
| 154.8 | A | 0.6 | 0.4 | 0.1 | 0.0 | 0.2 | 0.8 |
| 157.3 | A | 0.2 | 0.2 | 0.1 | 0.3 | 0.1 | 1.0 |
| 159.5 | A | 1.0 | 0.3 | 0.5 | 0.2 | 0.3 | 0.2 |
| 164.9 | A | 4.0 | 0.8 | 0.2 | 0.1 | 0.1 | 0.3 |
| 165.4 | A | 0.0 | 0.4 | 0.2 | 0.0 | 0.0 | 0.0 |
| 168.2 | A | 0.0 | 0.7 | 1.0 | 0.1 | 0.0 | 0.4 |
| 172.2 | A | 3.7 | 0.7 | 1.8 | 1.4 | 0.4 | 0.0 |
| 174.8 | A | 0.1 | 1.3 | 0.0 | 0.1 | 0.0 | 0.0 |
| 182.5 | A | 0.1 | 0.2 | 0.7 | 0.0 | 0.1 | 5.1 |
| 184.4 | A | 2.2 | 0.4 | 0.0 | 0.7 | 0.0 | 1.1 |
| 187.1 | A | 0.0 | 0.9 | 1.3 | 0.9 | 0.0 | 0.3 |
| 191.3 | A | 0.5 | 0.0 | 0.2 | 0.8 | 0.1 | 0.9 |
| 198.0 | A | 2.3 | 0.0 | 1.1 | 0.5 | 0.1 | 0.0 |
| 200.0 | A | 3.3 | 0.2 | 0.0 | 0.6 | 0.0 | 0.1 |
| 203.9 | A | 1.7 | 0.0 | 0.3 | 0.5 | 0.3 | 0.1 |
| 206.1 | A | 4.3 | 0.0 | 0.9 | 1.2 | 0.1 | 0.1 |
| 210.8 | A | 7.8 | 0.0 | 0.0 | 0.1 | 0.5 | 0.1 |
| 214.5 | A | 0.0 | 0.1 | 0.0 | 0.5 | 0.4 | 0.0 |
| 215.6 | A | 0.1 | 2.7 | 5.3 | 1.5 | 0.2 | 0.1 |
| 218.0 | A | 0.2 | 0.2 | 0.5 | 0.0 | 0.1 | 1.2 |
| 228.2 | A | 0.2 | 0.1 | 0.3 | 0.1 | 0.0 | 0.1 |
| 232.3 | A | 1.7 | 0.4 | 0.0 | 0.0 | 0.1 | 0.7 |
| 234.6 | A | 0.3 | 1.4 | 0.5 | 0.0 | 0.2 | 0.0 |
| 244.3 | A | 0.1 | 0.1 | 0.1 | 0.0 | 0.0 | 0.1 |
| 247.8 | A | 1.0 | 0.5 | 0.1 | 0.7 | 0.1 | 0.0 |
| 251.5 | A | 8.2 | 0.0 | 0.9 | 0.3 | 0.8 | 0.3 |
| 254.8 | A | 1.6 | 0.3 | 0.0 | 0.1 | 0.0 | 0.0 |
| 257.2 | A | 4.3 | 0.9 | 0.0 | 0.1 | 0.0 | 0.8 |
| 262.7 | A | 0.1 | 0.2 | 0.6 | 0.4 | 0.0 | 0.0 |
| 264.9 | A | 0.8 | 0.4 | 0.5 | 0.0 | 0.0 | 0.3 |
| 269.8 | A | 0.5 | 0.1 | 0.5 | 0.5 | 0.1 | 0.0 |
| 272.1 | A | 1.0 | 0.0 | 0.2 | 0.0 | 0.3 | 0.2 |
| 274.2 | A | 1.2 | 0.4 | 1.3 | 0.5 | 0.0 | 0.2 |
| 275.8 | A | 0.2 | 0.2 | 0.3 | 0.0 | 0.4 | 0.0 |
| 277.7 | A | 2.5 | 0.6 | 0.0 | 1.0 | 0.0 | 0.0 |
| 281.0 | A | 1.0 | 0.6 | 0.1 | 0.0 | 0.9 | 0.1 |
| 287.1 | A | 10.7 | 0.0 | 0.8 | 0.1 | 0.0 | 0.8 |
| 289.2 | A | 5.5 | 0.0 | 0.3 | 0.2 | 0.4 | 0.1 |
| 297.6 | A | 4.0 | 0.8 | 0.0 | 0.3 | 0.0 | 0.1 |
| 309.1 | A | 3.5 | 0.2 | 0.1 | 3.9 | 1.5 | 1.0 |
| 315.1 | A | 0.6 | 0.5 | 0.4 | 0.2 | 0.3 | 0.0 |
| 321.4 | A | 0.6 | 1.9 | 0.0 | 0.9 | 0.0 | 0.3 |
| 323.2 | A | 2.3 | 1.7 | 2.0 | 0.0 | 0.1 | 1.0 |
| 330.1 | A | 0.4 | 0.4 | 0.0 | 0.0 | 0.0 | 0.1 |
| 330.7 | A | 0.4 | 1.5 | 1.1 | 0.5 | 0.2 | 0.5 |
| 333.3 | A | 6.0 | 0.2 | 0.0 | 0.3 | 0.1 | 0.8 |
| 336.3 | A | 2.5 | 0.9 | 0.8 | 0.0 | 0.0 | 0.3 |
| 338.6 | A | 6.9 | 0.0 | 0.8 | 0.7 | 0.4 | 0.1 |
| 345.3 | A | 6.6 | 0.0 | 0.4 | 0.0 | 0.1 | 0.0 |
| 349.2 | A | 6.1 | 0.0 | 1.2 | 0.1 | 0.1 | 0.2 |
| 350.4 | A | 5.1 | 0.7 | 0.6 | 0.7 | 0.3 | 0.2 |
| 354.2 | A | 2.6 | 0.2 | 0.1 | 0.2 | 0.0 | 0.4 |
| 356.8 | A | 21.0 | 1.1 | 0.0 | 0.1 | 0.0 | 0.5 |
| 360.0 | A | 3.3 | 0.0 | 0.0 | 0.0 | 0.1 | 0.1 |
| 366.3 | A | 41.6 | 3.3 | 0.0 | 0.0 | 0.0 | 0.4 |
| 374.5 | A | 0.0 | 0.1 | 0.2 | 0.1 | 0.0 | 0.5 |
| 377.6 | A | 0.3 | 0.1 | 0.0 | 0.0 | 0.0 | 0.0 |
| 383.8 | A | 4.2 | 0.5 | 0.4 | 0.0 | 0.0 | 0.4 |
| 391.2 | A | 16.0 | 1.0 | 0.0 | 0.2 | 0.1 | 0.0 |
| 396.7 | A | 0.7 | 0.3 | 0.6 | 0.0 | 0.1 | 1.1 |
| 404.9 | A | 3.5 | 0.3 | 0.1 | 0.1 | 0.0 | 0.1 |
| 411.8 | A | 0.3 | 0.0 | 0.4 | 0.4 | 0.0 | 0.8 |
| 416.8 | A | 2.7 | 0.1 | 0.0 | 1.2 | 1.3 | 0.1 |
| 429.9 | A | 11.0 | 0.0 | 0.0 | 0.1 | 0.2 | 0.0 |
| 439.0 | A | 2.4 | 0.0 | 0.0 | 0.0 | 0.4 | 0.0 |
| 449.8 | A | 0.1 | 0.5 | 0.0 | 0.0 | 0.0 | 0.1 |
| 461.6 | A | 4.2 | 0.3 | 0.0 | 0.1 | 0.0 | 0.3 |
| 472.9 | A | 0.1 | 0.0 | 0.5 | 0.1 | 0.0 | 0.1 |
| 477.8 | A | 2.5 | 0.0 | 0.0 | 0.2 | 0.1 | 0.2 |
| 487.3 | A | 0.3 | 0.3 | 0.5 | 0.0 | 0.1 | 0.2 |
| 494.0 | A | 0.7 | 0.1 | 0.0 | 0.3 | 0.2 | 0.0 |
| 495.4 | A | 3.9 | 0.3 | 0.7 | 0.1 | 0.1 | 0.2 |
| 501.4 | A | 0.4 | 0.9 | 0.5 | 0.1 | 0.0 | 0.0 |
| 509.3 | A | 3.0 | 0.9 | 0.1 | 0.0 | 0.0 | 0.0 |
| 516.7 | A | 0.7 | 0.1 | 0.2 | 0.0 | 0.1 | 0.2 |
| 529.6 | A | 2.2 | 1.2 | 2.5 | 0.0 | 0.1 | 0.2 |
| 534.8 | A | 0.3 | 0.6 | 2.3 | 0.1 | 0.1 | 0.1 |
| 539.2 | A | 2.2 | 1.1 | 0.2 | 0.0 | 0.0 | 0.3 |
| 550.6 | A | 3.8 | 0.0 | 0.0 | 0.2 | 1.1 | 0.0 |
| 566.7 | A | 1.3 | 1.4 | 0.1 | 0.5 | 0.4 | 0.0 |
| 570.2 | A | 0.5 | 0.7 | 0.0 | 0.0 | 0.1 | 0.2 |
| 577.0 | A | 3.7 | 0.7 | 0.2 | 0.5 | 0.0 | 1.7 |
| 591.4 | A | 0.3 | 0.7 | 0.1 | 0.8 | 0.7 | 0.0 |
| 601.9 | A | 5.2 | 2.6 | 1.9 | 0.4 | 0.0 | 1.7 |
| 605.8 | A | 0.2 | 1.5 | 0.2 | 0.0 | 0.3 | 0.5 |
| 612.3 | A | 3.2 | 0.0 | 0.6 | 0.1 | 0.0 | 0.3 |
| 624.6 | A | 1.9 | 0.1 | 1.4 | 0.0 | 0.3 | 0.1 |
| 640.6 | A | 4.0 | 0.7 | 0.0 | 0.0 | 0.0 | 0.0 |
| 649.7 | A | 0.7 | 2.3 | 0.1 | 1.1 | 0.0 | 0.0 |
| 658.2 | A | 16.6 | 1.5 | 0.7 | 0.2 | 0.1 | 0.0 |
| 673.3 | A | 0.2 | 0.8 | 0.1 | 0.4 | 0.1 | 0.1 |
| 700.6 | A | 1.3 | 2.2 | 2.6 | 0.2 | 0.0 | 0.0 |
| 747.4 | A | 2.7 | 8.4 | 10.7 | 0.0 | 0.1 | 0.3 |
| 773.8 | A | 8.6 | 6.8 | 10.1 | 0.1 | 0.0 | 0.0 |
| 776.2 | A | 2.2 | 1.3 | 1.2 | 0.0 | 0.0 | 0.0 |
| 790.5 | A | 0.3 | 0.2 | 0.5 | 0.0 | 0.0 | 0.0 |
| 798.4 | A | 0.0 | 0.3 | 0.3 | 0.0 | 0.0 | 0.0 |
| 845.8 | A | 3.7 | 0.3 | 10.5 | 0.1 | 2.7 | 0.3 |

The polar modes' values are for transverse waves, and a geometry that makes a longitudinal or an oblique wave would shift them.

The Raman tensors are static ones, which hold for a laser well below the crystal's electronic transitions. On its k-mesh, r²SCAN+rVV10 gives a gap of 1.57 eV and a smallest direct gap of 1.77 eV. The r²SCAN run for the field gives a gap of 1.59 eV on its own mesh. The laser's 2.33 eV is above every gap calculated here, so the crystal is likely to absorb the light and scatter it resonantly.

These gaps are only a guide to where absorption starts, since semilocal functionals tend to make gaps too small, a k-mesh can miss the band edges, and excitons are left out. The modes' frequencies and symmetries don't depend on the laser, but the strengths are those of scattering far from resonance, and a spectrum measured with this laser may have different ones.

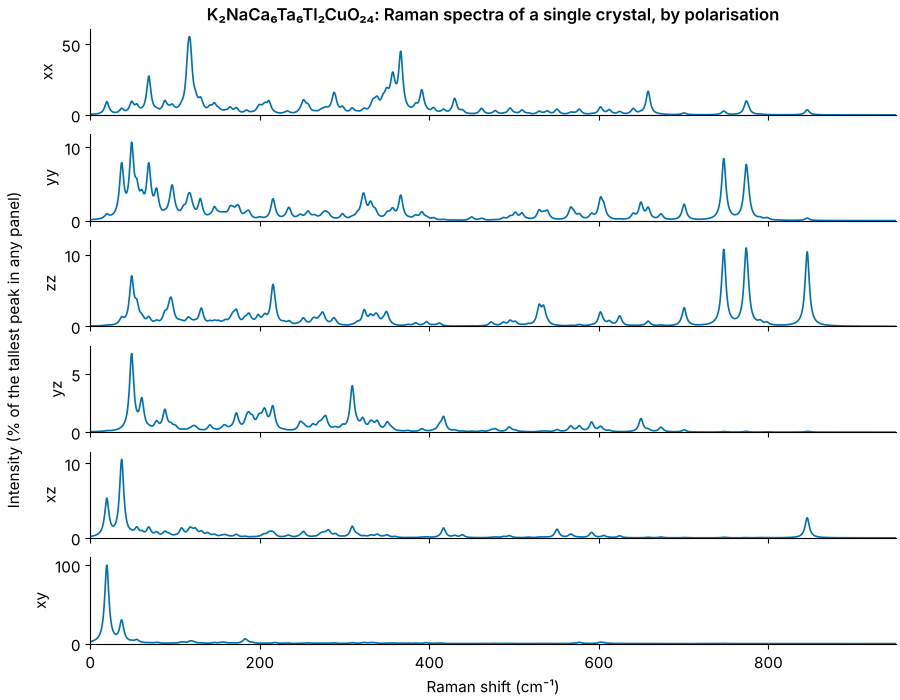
The Raman spectra of a single crystal of polymorph S98 of K2NaCa6Ta6Tl2CuO24 at 532 nm and 300 K, with resonance left out. Each panel's two letters are the Cartesian axes along which the incoming and the scattered light are polarised, and each has its own scale. Lines are drawn 6 cm⁻¹ wide.
